# Powder patterns and thermal motion: Ti2Sn3S7O28, polymorph F1

DFT here is VASP in r²SCAN+rVV10.

The nominal charges in Ti2Sn3S7O28 are Ti +4, Sn +2, S +6 and O -2.

The phonons here are calculated in the learned interatomic potential that was used for the structure search.

A powder pattern is how a laboratory would recognise the phase. The lines' places follow from the cell by Bragg's law, λ = 2d sin θ, and their strengths from the structure factor F = Σ f·exp(−2π² g·U·g)·exp(2πi g·r), summed over the atoms. Here g is the reciprocal vector of length 1/d, r an atom's place, U its tensor of mean square displacements, and f its scattering strength. For X-rays f starts at the atomic number and falls with sin θ/λ, and for neutrons it's a fixed length, which doesn't grow with the atomic number. Both come from standard tables for neutral, natural atoms. The wavelength is set to λ = 1.5406 Å (copper Kα₁) throughout.

Polymorph F1 is an ensemble of orderings. Patterns were simulated for ordering F1-1 (P1, 40 atoms) and ordering F1-2 (P1, 40 atoms), which stand for 59% and 41% of its weight at 300 K, each for itself and for any uncalculated orderings that are assigned to it. The drawn pattern is their sum with those weights. Each is a periodic ordering, so disorder within a crystal isn't included.

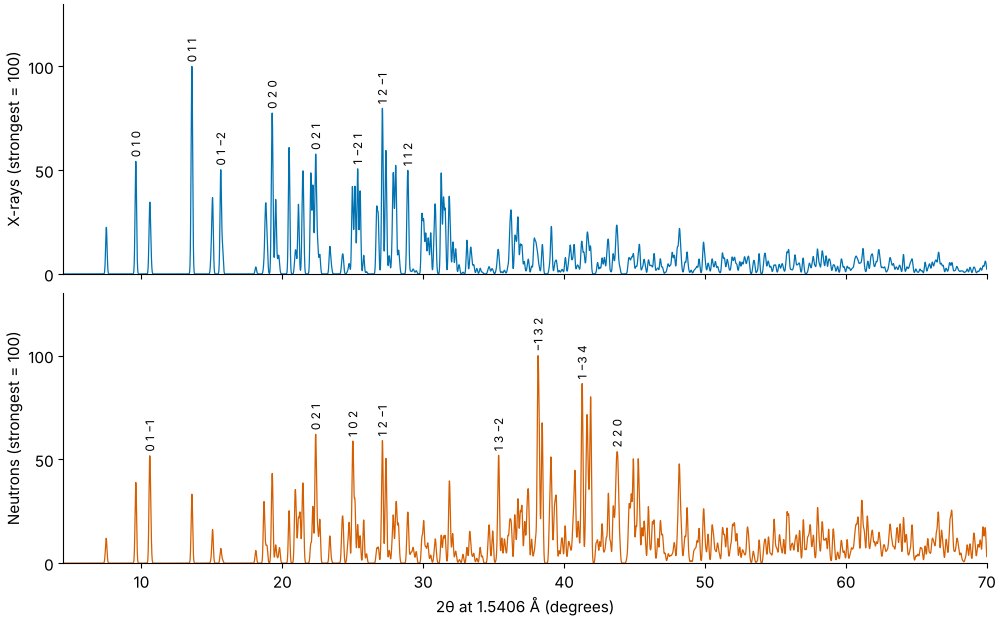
The calculated powder pattern of ordering F1-1 and ordering F1-2, added by their weights as separate crystallites, for X-rays (top) and neutrons (bottom). Lines are given a full width of 0.12°, and some strong peaks are labelled, in the conventional cell of ordering F1-1, by the reflection that adds the most at their top.

## Ordering F1-1

DFT's static cell, in P1, has a = 4.930, b = 9.474 and c = 12.263 Å, with α = 104.1°, β = 95.9° and γ = 94.8°. The thermal strain comes from the learned potential's phonons in twelve strained cells. To first order it is the elastic compliance times Σ E·γ/V, where E is a mode's energy with its zero-point part, γ its Grüneisen tensor and V the volume. At 300 K that gives 0.48%, 0.81% and 0.23% along a, b and c. The cell then has a = 4.953, b = 9.550 and c = 12.291 Å, with α = 103.8°, β = 95.9° and γ = 94.9°, which is 1.6% larger in volume. The fractional coordinates are left as DFT's.

### Thermal motion

An atom of mass m has U = Σ E·e·e*/(m·ω²), averaged over the mesh's wave vectors and summed over the branches, where E is a mode's energy with its zero-point part and e the atom's part of its eigenvector. These come from the learned potential's harmonic phonons, on a mesh of 12×6×6. A finite mesh misses a little of the longest waves' motion. At 300 K the distinct sites have the following, in Å², with B = 8π²U for the mean.

| Element and Wyckoff letter | x | y | z | Least U | Middle | Greatest | Mean U | B |
| --- | --- | --- | --- | --- | --- | --- | --- | --- |
| O a | 0.5841 | 0.2383 | 0.9463 | 0.0100 | 0.0171 | 0.0198 | 0.0156 | 1.23 |
| O a | 0.1527 | 0.6812 | 0.5846 | 0.0069 | 0.0143 | 0.0215 | 0.0142 | 1.12 |
| O a | 0.7220 | 0.9736 | 0.3666 | 0.0083 | 0.0182 | 0.0362 | 0.0209 | 1.65 |
| O a | 0.3710 | 0.8132 | 0.4161 | 0.0075 | 0.0127 | 0.0170 | 0.0124 | 0.98 |
| O a | 0.9884 | 0.8226 | 0.7521 | 0.0087 | 0.0221 | 0.0296 | 0.0201 | 1.59 |
| O a | 0.1133 | 0.1521 | 0.8681 | 0.0085 | 0.0160 | 0.0242 | 0.0162 | 1.28 |
| O a | 0.7005 | 0.5437 | 0.0636 | 0.0068 | 0.0133 | 0.0141 | 0.0114 | 0.90 |
| O a | 0.5030 | 0.2614 | 0.3615 | 0.0089 | 0.0238 | 0.0292 | 0.0206 | 1.63 |
| O a | 0.5146 | 0.1243 | 0.5551 | 0.0103 | 0.0143 | 0.0288 | 0.0178 | 1.40 |
| O a | 0.5988 | 0.0430 | 0.7240 | 0.0110 | 0.0168 | 0.0210 | 0.0163 | 1.29 |
| O a | 0.8797 | 0.4507 | 0.4098 | 0.0078 | 0.0117 | 0.0166 | 0.0121 | 0.95 |
| O a | 0.7660 | 0.7960 | 0.0452 | 0.0102 | 0.0208 | 0.0398 | 0.0236 | 1.86 |
| O a | 0.2836 | 0.6381 | 0.7671 | 0.0087 | 0.0114 | 0.0170 | 0.0124 | 0.98 |
| O a | 0.8251 | 0.7518 | 0.4194 | 0.0081 | 0.0194 | 0.0304 | 0.0193 | 1.52 |
| O a | 0.3113 | 0.3881 | 0.8535 | 0.0085 | 0.0141 | 0.0178 | 0.0135 | 1.06 |
| O a | 0.8103 | 0.5671 | 0.6700 | 0.0086 | 0.0118 | 0.0228 | 0.0144 | 1.14 |
| O a | 0.2068 | 0.3507 | 0.0334 | 0.0081 | 0.0101 | 0.0189 | 0.0124 | 0.98 |
| O a | 0.5676 | 0.7435 | 0.2388 | 0.0081 | 0.0107 | 0.0312 | 0.0167 | 1.32 |
| O a | 0.5661 | 0.4214 | 0.2389 | 0.0085 | 0.0120 | 0.0222 | 0.0142 | 1.13 |
| O a | 0.9778 | 0.1125 | 0.6301 | 0.0087 | 0.0167 | 0.0259 | 0.0171 | 1.35 |
| O a | 0.1464 | 0.6522 | 0.0434 | 0.0077 | 0.0101 | 0.0262 | 0.0147 | 1.16 |
| O a | 0.4304 | 0.5166 | 0.4267 | 0.0082 | 0.0105 | 0.0237 | 0.0141 | 1.12 |
| O a | 0.7894 | 0.5892 | 0.8863 | 0.0070 | 0.0126 | 0.0432 | 0.0209 | 1.65 |
| O a | 0.7267 | 0.2979 | 0.7300 | 0.0103 | 0.0130 | 0.0196 | 0.0143 | 1.13 |
| O a | 0.3063 | 0.3879 | 0.6181 | 0.0080 | 0.0140 | 0.0202 | 0.0141 | 1.11 |
| O a | 0.1023 | 0.5764 | 0.2621 | 0.0068 | 0.0092 | 0.0193 | 0.0118 | 0.93 |
| O a | 0.9429 | 0.1284 | 0.1716 | 0.0503 | 0.0746 | 0.1485 | 0.0911 | 7.20 |
| O a | 0.2809 | 0.0076 | 0.0598 | 0.0384 | 0.0659 | 0.1094 | 0.0712 | 5.62 |
| S a | 0.6235 | 0.8263 | 0.3602 | 0.0071 | 0.0077 | 0.0126 | 0.0091 | 0.72 |
| S a | 0.3110 | 0.2805 | 0.9229 | 0.0076 | 0.0085 | 0.0103 | 0.0088 | 0.69 |
| S a | 0.0551 | 0.6799 | 0.6945 | 0.0063 | 0.0085 | 0.0107 | 0.0085 | 0.67 |
| S a | 0.7041 | 0.1437 | 0.6595 | 0.0075 | 0.0105 | 0.0139 | 0.0107 | 0.84 |
| S a | 0.8422 | 0.6509 | 0.0084 | 0.0069 | 0.0079 | 0.0117 | 0.0088 | 0.70 |
| S a | 0.5900 | 0.4085 | 0.3581 | 0.0071 | 0.0081 | 0.0132 | 0.0094 | 0.74 |
| S a | 0.1537 | 0.0314 | 0.1626 | 0.0264 | 0.0363 | 0.0937 | 0.0521 | 4.12 |
| Ti a | 0.5146 | 0.4700 | 0.7388 | 0.0070 | 0.0088 | 0.0100 | 0.0086 | 0.68 |
| Ti a | 0.1247 | 0.6326 | 0.4100 | 0.0057 | 0.0075 | 0.0152 | 0.0095 | 0.75 |
| Sn a | 0.3583 | 0.5461 | 0.1453 | 0.0059 | 0.0072 | 0.0108 | 0.0080 | 0.63 |
| Sn a | 0.1387 | 0.1989 | 0.4877 | 0.0091 | 0.0119 | 0.0193 | 0.0135 | 1.06 |
| Sn a | 0.7507 | 0.0083 | 0.8877 | 0.0099 | 0.0187 | 0.0234 | 0.0173 | 1.37 |

| T (K) | Mean U of O | Mean U of S | Mean U of Ti | Mean U of Sn |
| --- | --- | --- | --- | --- |
| 0 | 0.0045 | 0.0024 | 0.0018 | 0.0017 |
| 100 | 0.0082 | 0.0057 | 0.0036 | 0.0046 |
| 200 | 0.0142 | 0.0105 | 0.0062 | 0.0087 |
| 300 | 0.0205 | 0.0153 | 0.0090 | 0.0129 |
| 400 | 0.0269 | 0.0203 | 0.0119 | 0.0172 |
| 600 | 0.0398 | 0.0302 | 0.0177 | 0.0257 |
| 900 | 0.0594 | 0.0451 | 0.0264 | 0.0384 |

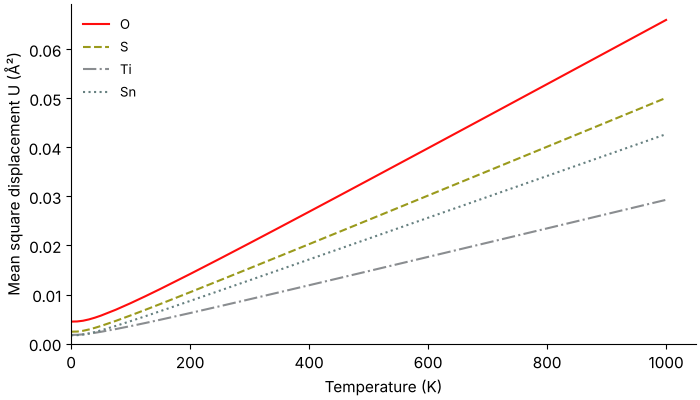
The harmonic mean square displacement along one direction in ordering F1-1, averaged over directions and over each element's atoms. What remains at 0 K is zero-point motion.

### The strongest X-ray line, worked through

For 0 1 1, d = 6.5215 Å, so 2θ = 13.57° and sin θ/λ = 0.0767 per Å. Each element's sum is over its atoms in the calculated cell of 40, and holds their phases and thermal factors.

| Element | f (electrons) | Sum, real part | Imaginary part |
| --- | --- | --- | --- |
| O | 7.54 | 1.502 | 0.304 |
| S | 14.86 | 0.204 | 0.733 |
| Ti | 20.27 | 1.214 | 1.226 |
| Sn | 47.68 | 0.041 | −2.447 |

Adding f times each sum gives |F| = 88.7 electrons. The line's strength is |F|² times the number of equivalent reflections, 2, times the Lorentz and polarisation factor (1 + cos²2θ)/(sin²θ·cos θ) = 140.4. Neutrons have the same form without the factor 1 + cos²2θ.

### Lines

From 2θ = 3.1° to 70°, 467 distinct reflections reach 1% of the strongest for X-rays or for neutrons. These are the 150 strongest. Reflections that overlap are listed apart.

| h k l | d (Å) | 2θ (°) | Equivalents | X-ray F (electrons) | X-ray strength (strongest = 100) | Neutron F (fm) | Neutron strength (strongest = 100) |
| --- | --- | --- | --- | --- | --- | --- | --- |
| 0 1 0 | 9.2122 | 9.59 | 2 | 50.4 | 65.1 | 14.6 | 54.7 |
| 0 1 −1 | 8.3535 | 10.58 | 2 | 47.2 | 46.8 | 19.7 | 82.5 |
| 0 1 1 | 6.5215 | 13.57 | 2 | 88.7 | 100.0 | 16.5 | 35.4 |
| 0 0 2 | 5.9180 | 14.96 | 2 | 37.6 | 14.7 | 4.9 | 2.6 |
| 0 1 −2 | 5.6655 | 15.63 | 2 | 90.9 | 78.8 | 11.5 | 13.0 |
| 1 0 −1 | 4.7424 | 18.70 | 2 | 29.0 | 5.6 | 27.8 | 53.5 |
| 0 2 −1 | 4.7093 | 18.83 | 2 | 76.8 | 38.4 | 11.5 | 8.9 |
| 0 2 0 | 4.6061 | 19.25 | 2 | 110.4 | 75.8 | 26.4 | 45.6 |
| 1 −1 0 | 4.5426 | 19.53 | 2 | 96.6 | 56.4 | 15.9 | 16.1 |
| 1 0 1 | 4.3316 | 20.49 | 2 | 99.9 | 54.6 | 19.4 | 21.7 |
| 1 −1 1 | 4.2477 | 20.90 | 2 | 43.6 | 10.0 | 30.0 | 50.1 |
| −1 1 1 | 4.2344 | 20.96 | 2 | 42.7 | 9.5 | 15.6 | 13.4 |
| 1 1 −1 | 4.1988 | 21.14 | 2 | 88.4 | 40.0 | 17.8 | 17.2 |
| 0 2 −2 | 4.1767 | 21.26 | 2 | 9.0 | 0.4 | 28.1 | 42.4 |
| 1 1 0 | 4.1312 | 21.49 | 2 | 95.2 | 44.8 | 26.5 | 37.1 |
| 1 0 −2 | 4.0336 | 22.02 | 2 | 127.4 | 76.4 | 18.3 | 16.9 |
| 0 1 −3 | 4.0079 | 22.16 | 2 | 89.4 | 37.1 | 31.1 | 48.0 |
| 0 2 1 | 3.9698 | 22.38 | 2 | 93.1 | 39.4 | 33.7 | 55.4 |
| 0 0 3 | 3.9453 | 22.52 | 2 | 62.6 | 17.6 | 22.5 | 24.4 |
| 1 1 −2 | 3.8034 | 23.37 | 2 | 69.9 | 20.3 | 23.2 | 24.1 |
| 1 1 1 | 3.6579 | 24.31 | 2 | 55.5 | 11.8 | 26.8 | 29.7 |
| −1 1 2 | 3.5953 | 24.74 | 2 | 45.2 | 7.5 | 28.7 | 33.1 |
| 1 −2 0 | 3.5636 | 24.97 | 2 | 119.7 | 51.9 | 29.8 | 35.0 |
| 1 0 2 | 3.5549 | 25.03 | 2 | 40.1 | 5.8 | 35.3 | 49.0 |
| 1 −2 1 | 3.5111 | 25.35 | 2 | 151.4 | 80.3 | 30.0 | 34.5 |
| 0 2 −3 | 3.4538 | 25.77 | 2 | 65.0 | 14.3 | 32.3 | 38.8 |
| 0 1 3 | 3.3370 | 26.69 | 2 | 122.6 | 47.2 | 19.0 | 12.6 |
| 1 2 −1 | 3.2871 | 27.11 | 2 | 132.3 | 53.3 | 34.7 | 40.5 |
| 1 0 −3 | 3.2838 | 27.13 | 2 | 89.8 | 24.5 | 31.5 | 33.3 |
| 0 2 2 | 3.2608 | 27.33 | 2 | 137.6 | 56.6 | 40.4 | 54.1 |
| 1 1 −3 | 3.2306 | 27.59 | 2 | 69.0 | 13.9 | 18.7 | 11.4 |
| 1 −2 2 | 3.1982 | 27.87 | 2 | 159.1 | 72.6 | 35.5 | 40.3 |
| 1 2 0 | 3.1781 | 28.05 | 2 | 99.5 | 28.0 | 14.3 | 6.5 |
| 0 3 −1 | 3.1716 | 28.11 | 2 | 57.6 | 9.3 | 32.7 | 33.6 |
| 1 1 2 | 3.0837 | 28.93 | 2 | 146.3 | 56.6 | 33.4 | 33.2 |
| 1 −1 3 | 2.9856 | 29.90 | 2 | 131.8 | 42.9 | 27.5 | 21.2 |
| −1 1 3 | 2.9718 | 30.05 | 2 | 98.7 | 23.8 | 30.9 | 26.4 |
| 0 0 4 | 2.9590 | 30.18 | 2 | 111.5 | 30.1 | 22.1 | 13.4 |
| −1 2 2 | 2.9257 | 30.53 | 2 | 115.3 | 31.4 | 16.4 | 7.2 |
| 1 0 3 | 2.8960 | 30.85 | 2 | 105.9 | 25.9 | 24.8 | 16.2 |
| 1 2 −3 | 2.8577 | 31.28 | 2 | 185.4 | 77.0 | 31.2 | 25.0 |
| 0 2 −4 | 2.8328 | 31.56 | 2 | 145.7 | 46.6 | 30.5 | 23.5 |
| 0 3 1 | 2.8065 | 31.86 | 2 | 119.8 | 30.9 | 47.1 | 55.1 |
| 1 −2 3 | 2.7875 | 32.08 | 2 | 52.5 | 5.8 | 30.0 | 22.0 |
| 0 3 −3 | 2.7845 | 32.12 | 2 | 96.5 | 19.7 | 14.9 | 5.4 |
| 1 −3 1 | 2.7695 | 32.30 | 2 | 85.3 | 15.2 | 8.4 | 1.7 |
| 1 1 −4 | 2.7040 | 33.10 | 2 | 114.2 | 25.8 | 24.7 | 14.1 |
| 1 0 −4 | 2.6891 | 33.29 | 2 | 50.9 | 5.1 | 33.1 | 25.0 |
| 1 1 3 | 2.5832 | 34.70 | 2 | 48.1 | 4.1 | 32.0 | 21.7 |
| 1 3 −2 | 2.5387 | 35.33 | 2 | 72.6 | 9.1 | 49.4 | 50.1 |
| −1 2 3 | 2.5215 | 35.58 | 2 | 31.9 | 1.7 | 33.3 | 22.5 |
| 1 2 −4 | 2.5092 | 35.76 | 2 | 40.8 | 2.8 | 31.8 | 20.2 |
| 1 −1 4 | 2.4847 | 36.12 | 2 | 63.0 | 6.5 | 30.2 | 17.9 |
| 1 3 0 | 2.4770 | 36.24 | 2 | 101.5 | 16.8 | 17.2 | 5.8 |
| −1 1 4 | 2.4741 | 36.28 | 2 | 86.0 | 12.0 | 26.9 | 14.1 |
| 0 3 −4 | 2.4606 | 36.49 | 2 | 18.6 | 0.6 | 35.4 | 24.3 |
| 2 0 −1 | 2.4598 | 36.50 | 2 | 122.5 | 24.0 | 30.2 | 17.6 |
| 2 0 0 | 2.4473 | 36.69 | 2 | 78.9 | 9.8 | 31.0 | 18.4 |
| 0 1 −5 | 2.4450 | 36.73 | 2 | 107.5 | 18.3 | 29.0 | 16.0 |
| 2 −1 0 | 2.4352 | 36.88 | 2 | 55.5 | 4.8 | 34.7 | 22.8 |
| 1 −3 3 | 2.4342 | 36.90 | 2 | 101.7 | 16.2 | 32.8 | 20.4 |
| −2 1 1 | 2.4146 | 37.21 | 2 | 36.9 | 2.1 | 41.0 | 31.4 |
| 1 3 −3 | 2.4066 | 37.34 | 2 | 32.2 | 1.6 | 32.0 | 19.0 |
| 1 −2 4 | 2.3980 | 37.47 | 2 | 43.8 | 2.9 | 37.1 | 25.4 |
| 0 4 −1 | 2.3748 | 37.85 | 2 | 110.6 | 18.1 | 19.6 | 6.9 |
| 0 0 5 | 2.3672 | 37.98 | 2 | 45.8 | 3.1 | 28.6 | 14.7 |
| 0 2 −5 | 2.3591 | 38.12 | 2 | 10.0 | 0.1 | 40.5 | 29.3 |
| −1 3 2 | 2.3579 | 38.14 | 2 | 51.3 | 3.8 | 68.1 | 82.8 |
| 2 −1 1 | 2.3570 | 38.15 | 2 | 31.6 | 1.5 | 52.0 | 48.2 |
| 0 4 −2 | 2.3547 | 38.19 | 2 | 32.4 | 1.5 | 29.7 | 15.7 |
| 2 0 1 | 2.3380 | 38.47 | 2 | 83.0 | 9.8 | 47.9 | 40.2 |
| 1 3 1 | 2.3044 | 39.06 | 2 | 72.5 | 7.2 | 60.0 | 61.5 |
| −2 1 2 | 2.3021 | 39.10 | 2 | 109.5 | 16.5 | 20.6 | 7.3 |
| 2 1 0 | 2.3009 | 39.12 | 2 | 90.4 | 11.2 | 32.7 | 18.2 |
| 2 1 −2 | 2.2906 | 39.30 | 2 | 29.8 | 1.2 | 45.3 | 34.7 |
| 1 1 −5 | 2.2821 | 39.45 | 2 | 81.8 | 9.0 | 50.0 | 42.0 |
| 0 4 −3 | 2.2491 | 40.06 | 2 | 55.7 | 4.0 | 36.1 | 21.3 |
| 0 2 4 | 2.2469 | 40.10 | 2 | 47.7 | 3.0 | 29.5 | 14.1 |
| −2 2 1 | 2.2287 | 40.44 | 2 | 118.6 | 18.0 | 22.4 | 8.1 |
| 1 −4 1 | 2.2184 | 40.64 | 2 | 40.6 | 2.1 | 34.5 | 19.0 |
| 1 2 3 | 2.2138 | 40.73 | 2 | 60.9 | 4.7 | 40.6 | 26.2 |
| 1 3 −4 | 2.2116 | 40.77 | 2 | 15.6 | 0.3 | 38.3 | 23.2 |
| 2 0 −3 | 2.2102 | 40.79 | 2 | 27.4 | 0.9 | 51.9 | 42.6 |
| 1 −3 4 | 2.1854 | 41.28 | 2 | 94.1 | 10.8 | 80.4 | 100.0 |
| 2 1 1 | 2.1850 | 41.28 | 2 | 45.0 | 2.5 | 41.4 | 26.5 |
| 1 −4 0 | 2.1821 | 41.34 | 2 | 57.5 | 4.0 | 41.2 | 26.2 |
| 1 −4 2 | 2.1787 | 41.41 | 2 | 106.5 | 13.7 | 9.2 | 1.3 |
| 0 3 3 | 2.1738 | 41.51 | 2 | 57.0 | 3.9 | 30.8 | 14.5 |
| 2 0 2 | 2.1658 | 41.67 | 2 | 38.0 | 1.7 | 30.6 | 14.3 |
| 0 1 5 | 2.1658 | 41.67 | 2 | 55.7 | 3.7 | 44.3 | 29.8 |
| 0 4 1 | 2.1615 | 41.76 | 2 | 79.4 | 7.5 | 51.7 | 40.6 |
| 0 3 −5 | 2.1534 | 41.92 | 2 | 37.8 | 1.7 | 52.0 | 40.8 |
| −2 1 3 | 2.1313 | 42.37 | 2 | 86.8 | 8.7 | 36.0 | 19.1 |
| 2 −2 2 | 2.1238 | 42.53 | 2 | 65.9 | 5.0 | 35.8 | 18.8 |
| −1 1 5 | 2.0952 | 43.14 | 2 | 59.3 | 3.9 | 46.9 | 31.5 |
| 1 3 2 | 2.0946 | 43.15 | 2 | 70.2 | 5.4 | 31.5 | 14.2 |
| 0 4 −4 | 2.0884 | 43.29 | 2 | 40.2 | 1.8 | 36.1 | 18.6 |
| −1 4 1 | 2.0802 | 43.47 | 2 | 103.2 | 11.6 | 45.8 | 29.7 |
| 1 −4 3 | 2.0743 | 43.60 | 2 | 64.2 | 4.4 | 35.5 | 17.7 |
| 1 −2 5 | 2.0700 | 43.69 | 2 | 97.8 | 10.3 | 41.1 | 23.7 |
| 1 4 −2 | 2.0693 | 43.71 | 2 | 91.5 | 9.0 | 35.5 | 17.6 |
| 2 2 0 | 2.0656 | 43.79 | 2 | 87.7 | 8.2 | 33.2 | 15.4 |
| 1 4 −1 | 2.0633 | 43.84 | 2 | 66.5 | 4.7 | 45.5 | 28.8 |
| 2 −3 0 | 2.0302 | 44.60 | 2 | 51.6 | 2.7 | 39.0 | 20.6 |
| 2 1 2 | 2.0232 | 44.76 | 2 | 74.6 | 5.7 | 56.8 | 43.3 |
| 2 0 −4 | 2.0168 | 44.91 | 2 | 87.6 | 7.7 | 65.6 | 57.4 |
| 1 4 −3 | 2.0144 | 44.96 | 2 | 58.3 | 3.4 | 34.3 | 15.6 |
| 2 1 −4 | 2.0024 | 45.25 | 2 | 85.3 | 7.2 | 70.4 | 65.2 |
| 1 4 0 | 1.9978 | 45.36 | 2 | 77.3 | 5.9 | 41.3 | 22.4 |
| 0 4 2 | 1.9849 | 45.67 | 2 | 64.7 | 4.1 | 45.1 | 26.3 |
| 0 0 6 | 1.9727 | 45.97 | 2 | 52.1 | 2.6 | 53.0 | 36.0 |
| 2 −3 2 | 1.9563 | 46.38 | 2 | 92.9 | 8.1 | 40.1 | 20.2 |
| 1 1 −6 | 1.9554 | 46.40 | 2 | 90.6 | 7.7 | 36.5 | 16.8 |
| 1 −3 5 | 1.9452 | 46.66 | 2 | 39.4 | 1.4 | 35.4 | 15.6 |
| −1 4 2 | 1.9372 | 46.86 | 2 | 53.7 | 2.6 | 36.6 | 16.7 |
| 0 3 −6 | 1.8885 | 48.14 | 2 | 96.9 | 8.1 | 37.4 | 16.5 |
| 1 4 1 | 1.8883 | 48.15 | 2 | 84.8 | 6.2 | 50.2 | 29.8 |
| −1 2 5 | 1.8864 | 48.20 | 2 | 86.1 | 6.4 | 44.5 | 23.4 |
| 1 3 3 | 1.8838 | 48.27 | 2 | 103.3 | 9.1 | 39.0 | 17.9 |
| 2 3 −2 | 1.8674 | 48.72 | 2 | 105.5 | 9.3 | 47.8 | 26.5 |
| 0 5 0 | 1.8424 | 49.43 | 2 | 80.1 | 5.2 | 37.1 | 15.6 |
| 0 1 6 | 1.8371 | 49.58 | 2 | 78.1 | 4.9 | 38.9 | 17.1 |
| 2 −1 4 | 1.8263 | 49.89 | 2 | 106.0 | 8.9 | 48.5 | 26.3 |
| 2 3 0 | 1.8154 | 50.21 | 2 | 78.8 | 4.9 | 43.2 | 20.6 |
| −1 1 6 | 1.8063 | 50.48 | 2 | 63.0 | 3.1 | 37.4 | 15.3 |
| 0 4 3 | 1.8022 | 50.61 | 2 | 56.7 | 2.5 | 43.1 | 20.2 |
| 1 −4 5 | 1.7713 | 51.56 | 2 | 80.5 | 4.8 | 47.8 | 24.2 |
| 1 0 6 | 1.7535 | 52.12 | 2 | 103.3 | 7.7 | 43.4 | 19.5 |
| 1 5 −2 | 1.7265 | 52.99 | 2 | 99.5 | 6.9 | 44.2 | 19.7 |
| 0 3 5 | 1.6822 | 54.50 | 2 | 54.6 | 1.9 | 38.0 | 14.0 |
| −1 3 5 | 1.6717 | 54.88 | 2 | 83.2 | 4.4 | 39.7 | 15.0 |
| 0 5 −5 | 1.6707 | 54.91 | 2 | 58.8 | 2.2 | 51.3 | 25.1 |
| 1 5 −4 | 1.6521 | 55.58 | 2 | 53.6 | 1.8 | 41.0 | 15.7 |
| −3 1 2 | 1.6148 | 56.98 | 2 | 70.5 | 2.9 | 57.9 | 30.2 |
| 2 0 5 | 1.6021 | 57.48 | 2 | 62.0 | 2.2 | 46.2 | 19.0 |
| 3 −2 0 | 1.5963 | 57.70 | 2 | 101.9 | 5.9 | 47.8 | 20.1 |
| −1 1 7 | 1.5822 | 58.27 | 2 | 99.3 | 5.5 | 40.6 | 14.3 |
| 0 6 −3 | 1.5698 | 58.77 | 2 | 93.0 | 4.7 | 44.7 | 17.1 |
| 1 0 7 | 1.5386 | 60.09 | 2 | 25.0 | 0.3 | 42.1 | 14.7 |
| 1 −6 0 | 1.5152 | 61.11 | 2 | 75.7 | 2.9 | 59.4 | 28.5 |
| 3 −3 0 | 1.5142 | 61.16 | 2 | 54.7 | 1.5 | 44.7 | 16.1 |
| 1 4 −7 | 1.5061 | 61.52 | 2 | 96.5 | 4.6 | 43.9 | 15.4 |
| −1 2 7 | 1.4714 | 63.14 | 2 | 95.8 | 4.3 | 44.7 | 15.4 |
| 1 3 −8 | 1.4520 | 64.08 | 2 | 139.2 | 8.8 | 63.1 | 30.0 |
| 3 3 −1 | 1.4038 | 66.56 | 2 | 88.6 | 3.3 | 46.3 | 15.3 |
| 3 3 −3 | 1.3996 | 66.79 | 2 | 55.2 | 1.3 | 49.1 | 17.2 |
| 2 −5 5 | 1.3884 | 67.39 | 2 | 82.7 | 2.8 | 46.2 | 15.0 |
| 3 1 3 | 1.3862 | 67.52 | 2 | 134.4 | 7.3 | 64.9 | 29.5 |
| 2 −1 7 | 1.3507 | 69.54 | 2 | 30.8 | 0.4 | 44.5 | 13.3 |
| 2 0 −8 | 1.3446 | 69.91 | 2 | 93.0 | 3.3 | 52.0 | 18.1 |

## Ordering F1-2

DFT's static cell, in P1, has a = 4.927, b = 9.498 and c = 12.148 Å, with α = 103.6°, β = 95.5° and γ = 95.3°. The thermal strain comes from the learned potential's phonons in twelve strained cells. To first order it is the elastic compliance times Σ E·γ/V, where E is a mode's energy with its zero-point part, γ its Grüneisen tensor and V the volume. At 300 K that gives 0.29%, 0.09% and 0.40% along a, b and c. The cell then has a = 4.942, b = 9.507 and c = 12.196 Å, with α = 103.7°, β = 95.6° and γ = 94.5°, which is 0.9% larger in volume. The fractional coordinates are left as DFT's.

### Thermal motion

An atom of mass m has U = Σ E·e·e*/(m·ω²), averaged over the mesh's wave vectors and summed over the branches, where E is a mode's energy with its zero-point part and e the atom's part of its eigenvector. These come from the learned potential's harmonic phonons, on a mesh of 12×6×6. A finite mesh misses a little of the longest waves' motion. At 300 K the distinct sites have the following, in Å², with B = 8π²U for the mean.

| Element and Wyckoff letter | x | y | z | Least U | Middle | Greatest | Mean U | B |
| --- | --- | --- | --- | --- | --- | --- | --- | --- |
| O a | 0.5869 | 0.2410 | 0.9523 | 0.0105 | 0.0182 | 0.0215 | 0.0167 | 1.32 |
| O a | 0.1716 | 0.6892 | 0.5872 | 0.0071 | 0.0138 | 0.0292 | 0.0167 | 1.32 |
| O a | 0.7052 | 0.9712 | 0.3502 | 0.0092 | 0.0181 | 0.0505 | 0.0259 | 2.05 |
| O a | 0.3483 | 0.8244 | 0.4096 | 0.0076 | 0.0136 | 0.0172 | 0.0128 | 1.01 |
| O a | 0.9879 | 0.8173 | 0.7546 | 0.0092 | 0.0236 | 0.0296 | 0.0208 | 1.64 |
| O a | 0.1159 | 0.1484 | 0.8806 | 0.0094 | 0.0167 | 0.0248 | 0.0170 | 1.34 |
| O a | 0.6723 | 0.5520 | 0.0598 | 0.0069 | 0.0133 | 0.0160 | 0.0121 | 0.95 |
| O a | 0.4868 | 0.2585 | 0.3528 | 0.0101 | 0.0253 | 0.0397 | 0.0250 | 1.97 |
| O a | 0.5452 | 0.1265 | 0.5548 | 0.0103 | 0.0175 | 0.0306 | 0.0194 | 1.53 |
| O a | 0.6013 | 0.0469 | 0.7280 | 0.0116 | 0.0183 | 0.0242 | 0.0180 | 1.42 |
| O a | 0.8741 | 0.4404 | 0.4054 | 0.0084 | 0.0137 | 0.0169 | 0.0130 | 1.03 |
| O a | 0.7929 | 0.8000 | 0.0430 | 0.0102 | 0.0251 | 0.0320 | 0.0225 | 1.77 |
| O a | 0.2820 | 0.6319 | 0.7658 | 0.0092 | 0.0122 | 0.0177 | 0.0131 | 1.03 |
| O a | 0.8036 | 0.7654 | 0.4301 | 0.0092 | 0.0191 | 0.0467 | 0.0250 | 1.97 |
| O a | 0.3088 | 0.3789 | 0.8509 | 0.0091 | 0.0153 | 0.0183 | 0.0143 | 1.13 |
| O a | 0.8134 | 0.5637 | 0.6635 | 0.0092 | 0.0114 | 0.0224 | 0.0143 | 1.13 |
| O a | 0.2153 | 0.3573 | 0.0379 | 0.0083 | 0.0113 | 0.0196 | 0.0130 | 1.03 |
| O a | 0.5669 | 0.7274 | 0.2400 | 0.0086 | 0.0112 | 0.0337 | 0.0178 | 1.41 |
| O a | 0.5581 | 0.4318 | 0.2381 | 0.0094 | 0.0122 | 0.0272 | 0.0162 | 1.28 |
| O a | 0.9975 | 0.1147 | 0.6398 | 0.0092 | 0.0183 | 0.0265 | 0.0180 | 1.42 |
| O a | 0.1384 | 0.6373 | 0.0401 | 0.0085 | 0.0101 | 0.0201 | 0.0129 | 1.02 |
| O a | 0.4340 | 0.5135 | 0.4307 | 0.0093 | 0.0113 | 0.0373 | 0.0193 | 1.52 |
| O a | 0.7852 | 0.5917 | 0.8825 | 0.0072 | 0.0124 | 0.0353 | 0.0183 | 1.45 |
| O a | 0.7382 | 0.3000 | 0.7325 | 0.0113 | 0.0140 | 0.0201 | 0.0151 | 1.20 |
| O a | 0.3131 | 0.3826 | 0.6162 | 0.0085 | 0.0158 | 0.0191 | 0.0145 | 1.14 |
| O a | 0.1019 | 0.5703 | 0.2453 | 0.0066 | 0.0100 | 0.0194 | 0.0120 | 0.95 |
| O a | 0.9384 | 0.1191 | 0.1402 | 0.0330 | 0.0453 | 0.1233 | 0.0672 | 5.31 |
| O a | 0.3358 | 0.9978 | 0.0803 | 0.0300 | 0.0662 | 0.1195 | 0.0719 | 5.68 |
| S a | 0.6106 | 0.8272 | 0.3549 | 0.0076 | 0.0083 | 0.0149 | 0.0103 | 0.81 |
| S a | 0.3102 | 0.2803 | 0.9289 | 0.0078 | 0.0095 | 0.0112 | 0.0095 | 0.75 |
| S a | 0.0552 | 0.6777 | 0.6962 | 0.0066 | 0.0094 | 0.0111 | 0.0090 | 0.71 |
| S a | 0.7199 | 0.1457 | 0.6642 | 0.0077 | 0.0129 | 0.0150 | 0.0119 | 0.94 |
| S a | 0.8379 | 0.6495 | 0.0064 | 0.0077 | 0.0084 | 0.0105 | 0.0089 | 0.70 |
| S a | 0.5784 | 0.4065 | 0.3529 | 0.0074 | 0.0091 | 0.0155 | 0.0107 | 0.84 |
| S a | 0.1460 | 0.0286 | 0.1634 | 0.0262 | 0.0289 | 0.0446 | 0.0332 | 2.62 |
| Ti a | 0.5156 | 0.4653 | 0.7390 | 0.0077 | 0.0092 | 0.0111 | 0.0093 | 0.74 |
| Ti a | 0.3348 | 0.5486 | 0.1446 | 0.0060 | 0.0076 | 0.0120 | 0.0085 | 0.67 |
| Sn a | 0.1551 | 0.1883 | 0.4896 | 0.0096 | 0.0123 | 0.0230 | 0.0150 | 1.18 |
| Sn a | 0.7288 | 0.0159 | 0.9004 | 0.0115 | 0.0174 | 0.0203 | 0.0164 | 1.30 |
| Sn a | 0.1117 | 0.6343 | 0.4144 | 0.0060 | 0.0081 | 0.0158 | 0.0099 | 0.79 |

| T (K) | Mean U of O | Mean U of S | Mean U of Ti | Mean U of Sn |
| --- | --- | --- | --- | --- |
| 0 | 0.0045 | 0.0023 | 0.0017 | 0.0017 |
| 100 | 0.0084 | 0.0051 | 0.0035 | 0.0049 |
| 200 | 0.0144 | 0.0091 | 0.0062 | 0.0093 |
| 300 | 0.0208 | 0.0133 | 0.0089 | 0.0138 |
| 400 | 0.0273 | 0.0176 | 0.0117 | 0.0183 |
| 600 | 0.0405 | 0.0262 | 0.0174 | 0.0274 |
| 900 | 0.0605 | 0.0391 | 0.0261 | 0.0410 |

### The strongest X-ray line, worked through

For 0 1 1, d = 6.5061 Å, so 2θ = 13.60° and sin θ/λ = 0.0769 per Å. Each element's sum is over its atoms in the calculated cell of 40, and holds their phases and thermal factors.

| Element | f (electrons) | Sum, real part | Imaginary part |
| --- | --- | --- | --- |
| O | 7.54 | 1.485 | 0.416 |
| S | 14.85 | 0.185 | 0.757 |
| Ti | 20.27 | −0.067 | 0.022 |
| Sn | 47.67 | 1.371 | −1.092 |

Adding f times each sum gives |F| = 86.4 electrons. The line's strength is |F|² times the number of equivalent reflections, 2, times the Lorentz and polarisation factor (1 + cos²2θ)/(sin²θ·cos θ) = 139.7. Neutrons have the same form without the factor 1 + cos²2θ.

### Lines

From 2θ = 3.1° to 70°, 448 distinct reflections reach 1% of the strongest for X-rays or for neutrons. These are the 150 strongest. Reflections that overlap are listed apart.

| h k l | d (Å) | 2θ (°) | Equivalents | X-ray F (electrons) | X-ray strength (strongest = 100) | Neutron F (fm) | Neutron strength (strongest = 100) |
| --- | --- | --- | --- | --- | --- | --- | --- |
| 0 0 1 | 11.7642 | 7.51 | 2 | 34.6 | 53.3 | 7.7 | 24.0 |
| 0 1 0 | 9.1869 | 9.62 | 2 | 36.0 | 35.0 | 10.4 | 27.1 |
| 0 1 −1 | 8.2976 | 10.65 | 2 | 35.6 | 27.9 | 14.7 | 43.9 |
| 0 1 1 | 6.5061 | 13.60 | 2 | 86.4 | 100.0 | 18.1 | 40.7 |
| 0 0 2 | 5.8821 | 15.05 | 2 | 87.1 | 82.8 | 19.9 | 40.7 |
| 0 1 −2 | 5.6209 | 15.75 | 2 | 54.2 | 29.1 | 6.6 | 4.1 |
| 1 0 −1 | 4.7222 | 18.78 | 2 | 63.3 | 27.8 | 10.3 | 7.0 |
| 0 2 −1 | 4.6870 | 18.92 | 2 | 69.8 | 33.3 | 16.8 | 18.4 |
| 0 2 0 | 4.5934 | 19.31 | 2 | 122.6 | 98.4 | 32.0 | 64.3 |
| 0 1 2 | 4.4788 | 19.81 | 2 | 22.0 | 3.0 | 16.7 | 16.7 |
| 1 0 1 | 4.3351 | 20.47 | 2 | 106.1 | 65.2 | 25.2 | 35.6 |
| 1 −1 1 | 4.2310 | 20.98 | 2 | 33.1 | 6.0 | 24.3 | 31.6 |
| −1 1 1 | 4.2035 | 21.12 | 2 | 40.9 | 9.1 | 19.8 | 20.7 |
| 1 1 −1 | 4.1962 | 21.16 | 2 | 47.4 | 12.2 | 13.3 | 9.3 |
| 0 2 −2 | 4.1488 | 21.40 | 2 | 54.8 | 15.9 | 15.4 | 12.1 |
| 1 1 0 | 4.1416 | 21.44 | 2 | 107.5 | 60.9 | 33.1 | 55.9 |
| 1 0 −2 | 4.0051 | 22.18 | 2 | 96.7 | 45.9 | 8.8 | 3.7 |
| 0 1 −3 | 3.9769 | 22.34 | 2 | 119.8 | 69.4 | 40.5 | 77.6 |
| 0 2 1 | 3.9615 | 22.42 | 2 | 90.9 | 39.6 | 27.3 | 34.8 |
| 0 0 3 | 3.9214 | 22.66 | 2 | 68.2 | 21.8 | 34.0 | 53.0 |
| 1 1 1 | 3.6697 | 24.23 | 2 | 57.0 | 13.2 | 30.7 | 38.0 |
| −1 1 2 | 3.5660 | 24.95 | 2 | 54.2 | 11.3 | 25.8 | 25.4 |
| 1 0 2 | 3.5562 | 25.02 | 2 | 56.8 | 12.3 | 32.5 | 40.1 |
| 1 −2 0 | 3.5378 | 25.15 | 2 | 162.5 | 99.6 | 44.1 | 73.0 |
| 1 −2 1 | 3.4877 | 25.52 | 2 | 161.2 | 95.0 | 30.3 | 33.6 |
| 0 1 3 | 3.3236 | 26.80 | 2 | 130.2 | 55.9 | 15.3 | 7.8 |
| −1 2 1 | 3.2961 | 27.03 | 2 | 40.3 | 5.3 | 24.7 | 20.1 |
| 1 2 −1 | 3.2891 | 27.09 | 2 | 158.6 | 81.1 | 40.0 | 52.2 |
| 1 0 −3 | 3.2567 | 27.36 | 2 | 117.6 | 43.6 | 36.9 | 43.5 |
| 0 2 2 | 3.2531 | 27.39 | 2 | 100.6 | 31.9 | 29.4 | 27.5 |
| 1 1 −3 | 3.2086 | 27.78 | 2 | 81.4 | 20.2 | 22.7 | 16.0 |
| 1 2 0 | 3.1864 | 27.98 | 2 | 98.0 | 28.9 | 15.5 | 7.4 |
| 1 −2 2 | 3.1787 | 28.05 | 2 | 146.7 | 64.5 | 34.1 | 35.6 |
| 0 3 −1 | 3.1589 | 28.23 | 2 | 54.2 | 8.7 | 31.5 | 29.9 |
| 1 1 2 | 3.0910 | 28.86 | 2 | 150.4 | 63.7 | 33.6 | 32.6 |
| 0 1 −4 | 3.0253 | 29.50 | 2 | 37.3 | 3.7 | 22.5 | 14.1 |
| 1 −1 3 | 2.9757 | 30.01 | 2 | 104.0 | 28.1 | 26.1 | 18.3 |
| −1 1 3 | 2.9471 | 30.30 | 2 | 76.5 | 14.9 | 27.0 | 19.3 |
| 0 0 4 | 2.9410 | 30.37 | 2 | 114.8 | 33.3 | 19.1 | 9.6 |
| −1 2 2 | 2.9033 | 30.77 | 2 | 114.5 | 32.2 | 17.6 | 8.0 |
| 1 0 3 | 2.8942 | 30.87 | 2 | 95.9 | 22.4 | 7.5 | 1.4 |
| 1 2 −3 | 2.8435 | 31.44 | 2 | 188.5 | 83.3 | 35.6 | 31.3 |
| 0 2 −4 | 2.8104 | 31.82 | 2 | 143.6 | 47.1 | 32.1 | 24.8 |
| 0 3 1 | 2.8004 | 31.93 | 2 | 100.5 | 22.9 | 31.6 | 23.9 |
| 1 1 −4 | 2.6824 | 33.38 | 2 | 87.3 | 15.7 | 12.6 | 3.5 |
| 1 1 3 | 2.5861 | 34.66 | 2 | 24.3 | 1.1 | 26.3 | 14.2 |
| 1 3 −1 | 2.5668 | 34.93 | 2 | 31.5 | 1.9 | 33.7 | 23.0 |
| 1 3 −2 | 2.5349 | 35.38 | 2 | 76.3 | 10.6 | 62.4 | 76.9 |
| −1 2 3 | 2.5025 | 35.86 | 2 | 19.8 | 0.7 | 25.0 | 12.1 |
| 1 2 −4 | 2.4924 | 36.00 | 2 | 63.2 | 7.0 | 40.3 | 31.1 |
| 1 3 0 | 2.4816 | 36.17 | 2 | 94.0 | 15.3 | 22.3 | 9.4 |
| 0 3 2 | 2.4781 | 36.22 | 2 | 94.5 | 15.4 | 33.2 | 20.8 |
| 2 0 −1 | 2.4539 | 36.59 | 2 | 109.2 | 20.1 | 22.7 | 9.5 |
| 2 0 0 | 2.4455 | 36.72 | 2 | 117.3 | 23.0 | 37.0 | 25.2 |
| 0 3 −4 | 2.4423 | 36.77 | 2 | 37.4 | 2.3 | 29.0 | 15.5 |
| 0 1 −5 | 2.4272 | 37.01 | 2 | 124.6 | 25.5 | 57.3 | 59.8 |
| −2 1 1 | 2.4030 | 37.39 | 2 | 45.0 | 3.3 | 50.0 | 44.6 |
| 1 3 −3 | 2.3979 | 37.48 | 2 | 56.7 | 5.1 | 35.1 | 21.9 |
| 1 −2 4 | 2.3847 | 37.69 | 2 | 74.5 | 8.8 | 40.8 | 29.3 |
| 0 4 −1 | 2.3662 | 38.00 | 2 | 120.1 | 22.4 | 20.6 | 7.4 |
| 2 0 −2 | 2.3611 | 38.08 | 2 | 108.0 | 18.0 | 17.5 | 5.3 |
| 0 0 5 | 2.3528 | 38.22 | 2 | 33.3 | 1.7 | 36.2 | 22.4 |
| 2 −1 1 | 2.3518 | 38.24 | 2 | 48.9 | 3.7 | 76.4 | 100.0 |
| −1 3 2 | 2.3419 | 38.41 | 2 | 62.4 | 5.9 | 63.9 | 69.4 |
| 0 2 −5 | 2.3406 | 38.43 | 2 | 29.7 | 1.3 | 40.5 | 27.9 |
| 2 0 1 | 2.3389 | 38.46 | 2 | 89.7 | 12.2 | 47.7 | 38.6 |
| 1 3 1 | 2.3098 | 38.96 | 2 | 71.5 | 7.5 | 54.4 | 49.1 |
| 0 4 0 | 2.2967 | 39.19 | 2 | 18.7 | 0.5 | 27.2 | 12.1 |
| −2 1 2 | 2.2880 | 39.35 | 2 | 83.7 | 10.1 | 29.6 | 14.3 |
| 2 1 −2 | 2.2856 | 39.39 | 2 | 29.7 | 1.3 | 45.7 | 34.0 |
| 1 1 −5 | 2.2629 | 39.80 | 2 | 43.8 | 2.7 | 35.9 | 20.6 |
| 2 −2 0 | 2.2587 | 39.88 | 2 | 54.6 | 4.2 | 36.3 | 21.0 |
| 0 4 −3 | 2.2360 | 40.30 | 2 | 76.3 | 7.9 | 34.4 | 18.5 |
| 2 −2 1 | 2.2222 | 40.56 | 2 | 93.8 | 11.8 | 30.4 | 14.2 |
| 1 2 3 | 2.2174 | 40.65 | 2 | 69.0 | 6.4 | 30.1 | 13.9 |
| −2 2 1 | 2.2142 | 40.72 | 2 | 128.2 | 21.9 | 19.3 | 5.7 |
| 1 3 −4 | 2.1997 | 41.00 | 2 | 9.9 | 0.1 | 43.4 | 28.5 |
| 2 0 −3 | 2.1972 | 41.05 | 2 | 65.7 | 5.6 | 35.9 | 19.4 |
| 2 1 1 | 2.1900 | 41.19 | 2 | 52.7 | 3.6 | 48.3 | 35.0 |
| 1 −3 4 | 2.1707 | 41.57 | 2 | 40.2 | 2.1 | 56.6 | 47.4 |
| 1 2 −5 | 2.1682 | 41.62 | 2 | 61.1 | 4.7 | 31.9 | 15.0 |
| 1 −4 0 | 2.1679 | 41.63 | 2 | 102.2 | 13.2 | 63.7 | 59.7 |
| 1 −4 2 | 2.1634 | 41.72 | 2 | 121.4 | 18.6 | 15.6 | 3.6 |
| 0 4 1 | 2.1566 | 41.85 | 2 | 84.2 | 8.9 | 47.8 | 33.4 |
| −1 2 4 | 2.1558 | 41.87 | 2 | 52.8 | 3.5 | 57.8 | 48.7 |
| 0 1 5 | 2.1555 | 41.88 | 2 | 113.4 | 16.1 | 75.2 | 82.4 |
| 0 3 −5 | 2.1367 | 42.26 | 2 | 26.3 | 0.8 | 39.1 | 21.9 |
| 2 −2 2 | 2.1155 | 42.71 | 2 | 72.9 | 6.4 | 40.8 | 23.4 |
| −2 2 2 | 2.1017 | 43.00 | 2 | 40.2 | 1.9 | 31.2 | 13.5 |
| 1 −1 5 | 2.0951 | 43.14 | 2 | 59.7 | 4.2 | 35.6 | 17.5 |
| −1 3 3 | 2.0946 | 43.15 | 2 | 109.5 | 14.0 | 13.2 | 2.4 |
| −1 1 5 | 2.0785 | 43.51 | 2 | 76.0 | 6.6 | 47.7 | 31.0 |
| 2 2 0 | 2.0708 | 43.68 | 2 | 91.8 | 9.6 | 46.1 | 28.8 |
| −1 4 1 | 2.0671 | 43.76 | 2 | 79.0 | 7.1 | 39.9 | 21.5 |
| 1 4 −2 | 2.0668 | 43.77 | 2 | 119.8 | 16.3 | 54.9 | 40.6 |
| 1 4 −1 | 2.0636 | 43.83 | 2 | 64.2 | 4.6 | 49.6 | 33.1 |
| 1 −2 5 | 2.0587 | 43.95 | 2 | 72.3 | 5.9 | 35.9 | 17.3 |
| 2 1 2 | 2.0282 | 44.64 | 2 | 52.8 | 3.0 | 44.5 | 25.8 |
| 1 0 5 | 2.0271 | 44.67 | 2 | 93.8 | 9.5 | 39.0 | 19.7 |
| 0 1 −6 | 2.0217 | 44.79 | 2 | 53.3 | 3.0 | 40.1 | 20.8 |
| 2 −3 0 | 2.0164 | 44.92 | 2 | 51.1 | 2.8 | 45.9 | 27.2 |
| 1 4 −3 | 2.0086 | 45.10 | 2 | 71.5 | 5.4 | 48.2 | 29.7 |
| 2 −3 1 | 2.0085 | 45.10 | 2 | 49.8 | 2.6 | 32.5 | 13.5 |
| 2 0 −4 | 2.0026 | 45.24 | 2 | 13.8 | 0.2 | 39.7 | 20.1 |
| 1 4 0 | 2.0001 | 45.30 | 2 | 81.4 | 6.9 | 38.7 | 19.0 |
| 2 1 −4 | 1.9909 | 45.53 | 2 | 63.4 | 4.2 | 57.5 | 41.7 |
| 0 4 2 | 1.9808 | 45.77 | 2 | 40.4 | 1.7 | 32.4 | 13.1 |
| 0 0 6 | 1.9607 | 46.27 | 2 | 63.2 | 4.0 | 60.8 | 45.2 |
| 1 1 −6 | 1.9388 | 46.82 | 2 | 117.1 | 13.3 | 43.2 | 22.4 |
| 1 −3 5 | 1.9324 | 46.98 | 2 | 75.3 | 5.5 | 35.6 | 15.2 |
| 0 4 −5 | 1.8925 | 48.04 | 2 | 114.8 | 12.1 | 13.6 | 2.1 |
| 1 4 1 | 1.8912 | 48.07 | 2 | 48.1 | 2.1 | 41.3 | 19.6 |
| 1 3 3 | 1.8867 | 48.19 | 2 | 107.1 | 10.4 | 43.6 | 21.7 |
| 1 1 5 | 1.8811 | 48.35 | 2 | 58.8 | 3.1 | 33.2 | 12.5 |
| −1 2 5 | 1.8728 | 48.58 | 2 | 67.2 | 4.0 | 35.7 | 14.4 |
| −2 3 2 | 1.8718 | 48.60 | 2 | 81.9 | 6.0 | 33.1 | 12.4 |
| 2 3 −2 | 1.8679 | 48.71 | 2 | 75.8 | 5.1 | 33.9 | 12.9 |
| 2 3 −1 | 1.8668 | 48.74 | 2 | 80.6 | 5.8 | 40.8 | 18.6 |
| 0 5 0 | 1.8374 | 49.57 | 2 | 102.5 | 9.0 | 39.1 | 16.6 |
| 0 1 6 | 1.8280 | 49.85 | 2 | 79.3 | 5.3 | 36.1 | 14.1 |
| 2 −1 4 | 1.8238 | 49.97 | 2 | 104.7 | 9.2 | 39.9 | 17.1 |
| −1 1 6 | 1.7922 | 50.91 | 2 | 83.5 | 5.6 | 38.1 | 15.1 |
| 1 3 −6 | 1.7803 | 51.28 | 2 | 71.6 | 4.0 | 40.8 | 17.1 |
| 2 −4 1 | 1.7761 | 51.40 | 2 | 95.7 | 7.2 | 40.5 | 16.8 |
| 1 −4 5 | 1.7586 | 51.95 | 2 | 75.8 | 4.4 | 53.2 | 28.5 |
| −2 3 3 | 1.7492 | 52.26 | 2 | 37.0 | 1.0 | 47.2 | 22.2 |
| 1 5 −2 | 1.7244 | 53.06 | 2 | 89.2 | 5.8 | 40.5 | 16.0 |
| −1 3 5 | 1.6610 | 55.26 | 2 | 105.0 | 7.4 | 44.1 | 17.7 |
| 0 5 −5 | 1.6595 | 55.31 | 2 | 62.8 | 2.6 | 45.4 | 18.8 |
| 1 5 −4 | 1.6459 | 55.81 | 2 | 51.6 | 1.7 | 50.9 | 23.2 |
| 0 5 2 | 1.6426 | 55.93 | 2 | 129.0 | 10.8 | 38.9 | 13.5 |
| 2 −2 5 | 1.6374 | 56.13 | 2 | 66.7 | 2.9 | 41.9 | 15.6 |
| 3 0 −2 | 1.6222 | 56.70 | 2 | 77.5 | 3.8 | 43.2 | 16.3 |
| −2 2 5 | 1.6215 | 56.72 | 2 | 56.4 | 2.0 | 39.0 | 13.4 |
| −3 1 2 | 1.6074 | 57.27 | 2 | 43.0 | 1.1 | 53.9 | 25.1 |
| 2 2 −6 | 1.6043 | 57.39 | 2 | 71.4 | 3.1 | 39.0 | 13.1 |
| 3 −2 0 | 1.5897 | 57.97 | 2 | 112.9 | 7.6 | 50.4 | 21.5 |
| 2 −3 5 | 1.5808 | 58.32 | 2 | 53.3 | 1.7 | 42.9 | 15.5 |
| 3 1 0 | 1.5772 | 58.47 | 2 | 53.1 | 1.7 | 45.2 | 17.0 |
| −1 1 7 | 1.5701 | 58.76 | 2 | 97.5 | 5.5 | 42.6 | 15.0 |
| 0 6 −3 | 1.5623 | 59.08 | 2 | 95.4 | 5.2 | 44.4 | 16.2 |
| 3 1 1 | 1.5315 | 60.39 | 2 | 61.1 | 2.0 | 40.8 | 13.2 |
| 3 −2 2 | 1.5223 | 60.80 | 2 | 116.3 | 7.3 | 41.1 | 13.3 |
| 1 3 5 | 1.5211 | 60.85 | 2 | 50.8 | 1.4 | 40.4 | 12.8 |
| 1 −6 0 | 1.5068 | 61.49 | 2 | 46.7 | 1.1 | 57.0 | 25.1 |
| 1 4 −7 | 1.4951 | 62.02 | 2 | 86.8 | 3.9 | 50.3 | 19.4 |
| 3 −2 3 | 1.4569 | 63.84 | 2 | 34.8 | 0.6 | 51.2 | 19.2 |
| 1 3 −8 | 1.4401 | 64.67 | 2 | 122.0 | 7.0 | 58.8 | 24.9 |
| 1 5 3 | 1.4043 | 66.53 | 2 | 116.2 | 6.0 | 50.6 | 17.7 |
| 3 1 3 | 1.3890 | 67.36 | 2 | 118.8 | 6.1 | 52.3 | 18.6 |

## Limits

As a test, six supercells were drawn from the harmonic phonons' own distribution of displacements, with zero-point motion. This is the rms force that the harmonic constants miss in them, as a share of the whole, at the first of 100, 300 and 600 K where it passes 40%. The test's supercell is smaller than the phonons', and has harmonic constants of its own. A large share need not shift an element's mean frequency much.

| T (K) | All atoms of ordering F1-1 | O | S | Ti | Sn |
| --- | --- | --- | --- | --- | --- |
| 300 | 42% | 46% | 38% | 22% | 28% |

| T (K) | All atoms of ordering F1-2 | O | S | Ti | Sn |
| --- | --- | --- | --- | --- | --- |
| 300 | 40% | 44% | 36% | 24% | 25% |
| 600 | 54% | 60% | 47% | 29% | 50% |

Texture, absorption, anomalous scattering and diffuse scattering are left out. Each ordering is periodic, so lines that come only from its order would be weaker, broader or absent in a disordered sample. With the force constants interpolated between the supercell's own wave vectors, ordering F1-1 has imaginary modes down to 0.23i THz, which are left out of any sum that meets them. At q = (−1/30, 1/10, −1/15) in the conventional cell's reciprocal axes, interpolation gives 0.23i THz, and a supercell that holds that wave vector gives 0.26 THz. So that mode is an artefact of the interpolation. With the force constants interpolated between the supercell's own wave vectors, ordering F1-2 has imaginary modes down to 0.30i THz, which are left out of any sum that meets them. At q = (−1/19, 2/19, −2/19) in the conventional cell's reciprocal axes, interpolation gives 0.30i THz, and a supercell that holds that wave vector gives 0.30 THz. So that mode is an artefact of the interpolation. False softness tends to overstate the atoms' thermal motion, and makes other values that hang on the lowest modes less sure. In ordering F1-1 42% of the rms force at 300 K isn't harmonic, so its values at that temperature and above are rough. In ordering F1-2 54% of the rms force at 600 K isn't harmonic, so its values at that temperature and above are rough. For O in ordering F1-2 44% of the rms force isn't harmonic at 300 K, so that element's motion is rough from there. No separate long-range electric term is added to the phonons, so the splitting of longitudinal from transverse optical modes is missing at Γ and rough near it.
